# The search for the structures of Mg3Ga2B4O12

The nominal charges in Mg3Ga2B4O12 are Mg +2, Ga +3, B +3 and O -2. A search relaxed 33434 starts, in cells of up to 63 atoms, and found 3312 distinct states, numbered from the lowest. These energies come from a learned interatomic potential, not from DFT, and are for static structures at zero pressure. They are in meV per atom above the lowest state. A structure is given by its space group, its conventional cell in Å and degrees, and one atom of each site, with its Wyckoff position and fractional coordinates. Wave vectors and meshes refer to the primitive cell that was calculated, which isn't always the one printed. An atom's neighbours are those within 1.2 times the distance of its nearest, with each distance scaled by the two atoms' covalent radii, and any within the sum of those radii.

## The course of the search

Of the states, 11 lie within 5 meV/atom of the lowest, 23 within 10, 147 within 25, 841 within 50 and 1976 within 100. After the first search, 3 more lineages each began from starts of their own, and then all were merged. Before the merger the first search ended at +4.3 meV/atom, and the others at +4.3, +4.3 and 0.0. No start reached the lowest state directly: it came from changing or reordering another, so a lower state may well exist. Within 50 meV/atom of it, starts reached 839 states, 553 of them only once and 64 twice. By the Chao1 estimate about 2348 more in that range were missed.

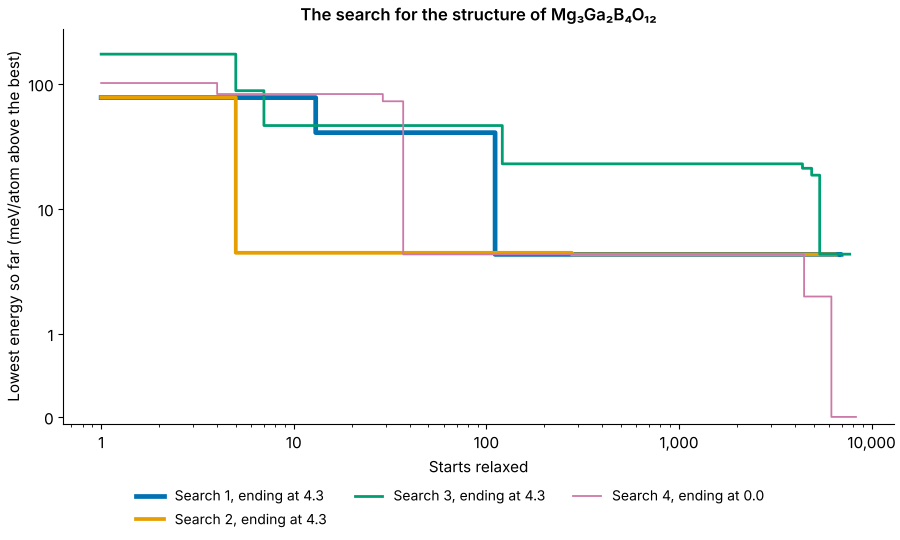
The lowest energy against the number of starts in 4 independent searches, which ended at 4.3, 4.3, 4.3 and 0.0 meV/atom above the lowest state. They were then merged, and 3,960 more starts, not shown, found nothing lower. The energy axis is linear up to 1 meV/atom and logarithmic above.

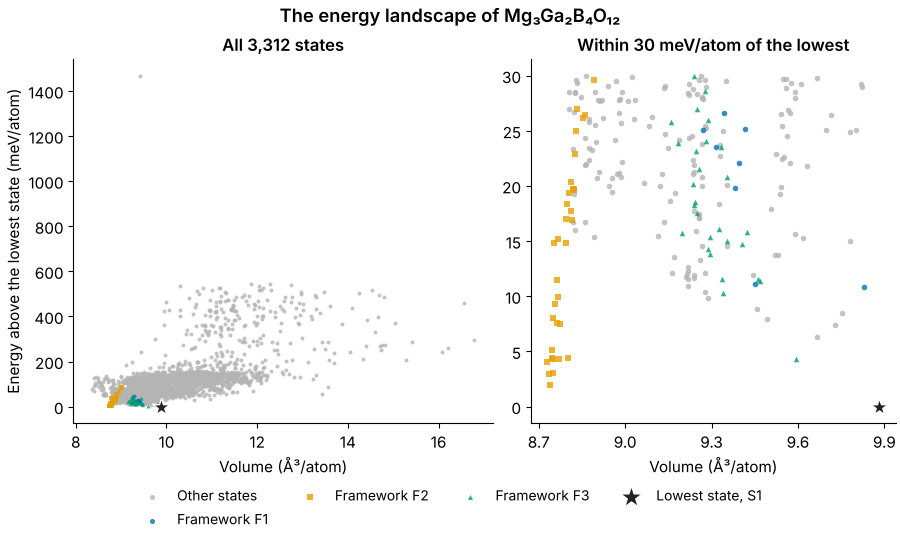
The energy and volume of the 3,312 states that the search relaxed fully, of which 224 lie within 30 meV/atom of the lowest. The lowest, S1, has space group P-1 and 9.88 Å³/atom. Only the lower starts were followed to the end, so high states are under-counted. A framework's colour marks any state that loosely matches its geometry, in a cell of any size.

## The low-lying structures

S1, with 21 atoms in the cell that was calculated:
P-1; a 3.173, b 7.639, c 9.118, α 107.2, β 100.0, γ 90.0
Mg 1h 0.500 0.500 0.500
Mg 2i 0.314 0.162 0.128
Ga 2i 0.982 0.176 0.465
B 2i 0.141 0.485 0.782
B 2i 0.849 0.835 0.200
O 2i 0.058 0.426 0.617
O 2i 0.440 0.229 0.381
O 2i 0.805 0.950 0.111
O 2i 0.177 0.666 0.853
O 2i 0.071 0.084 0.638
O 2i 0.820 0.648 0.141
Mg has 6 O at 2.03–2.24 Å; Ga has 5 O at 1.86–1.98 Å; B has 3 O at 1.33–1.41 Å.
Volume 9.88 Å³/atom. Energy 0.0 meV/atom.
By those neighbours, the Mg polyhedra share corners and edges with one another and form sheets; the Ga polyhedra share corners and edges with one another and form chains; the B polyhedra share corners with one another and form isolated groups. All the bonds between cations and anions together form a three-dimensional network.

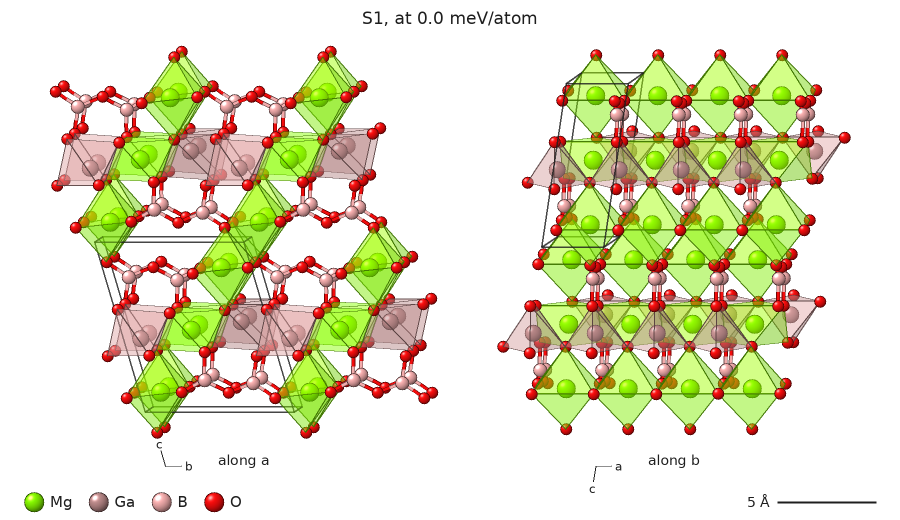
S1, at 0.0 meV/atom, seen along a (left) and along b (right), with its conventional cell outlined. Polyhedra are drawn round Mg and Ga.

S2, with 21 atoms in the cell that was calculated:
P-1; a 3.172, b 7.639, c 9.110, α 107.1, β 99.8, γ 90.8
Mg 1g 0.000 0.500 0.500
Mg 2i 0.188 0.838 0.872
Ga 2i 0.525 0.824 0.535
B 2i 0.363 0.515 0.218
B 2i 0.657 0.164 0.800
O 2i 0.447 0.574 0.383
O 2i 0.065 0.771 0.620
O 2i 0.303 0.951 0.111
O 2i 0.406 0.915 0.362
O 2i 0.674 0.352 0.859
O 2i 0.326 0.335 0.146
Mg has 6 O at 2.03–2.25 Å; Ga has 5 O at 1.86–1.98 Å; B has 3 O at 1.33–1.41 Å.
Volume 9.88 Å³/atom. Energy 0.0 meV/atom.
By those neighbours, the Mg polyhedra share corners and edges with one another and form sheets; the Ga polyhedra share corners and edges with one another and form chains; the B polyhedra share corners with one another and form isolated groups. All the bonds between cations and anions together form a three-dimensional network.

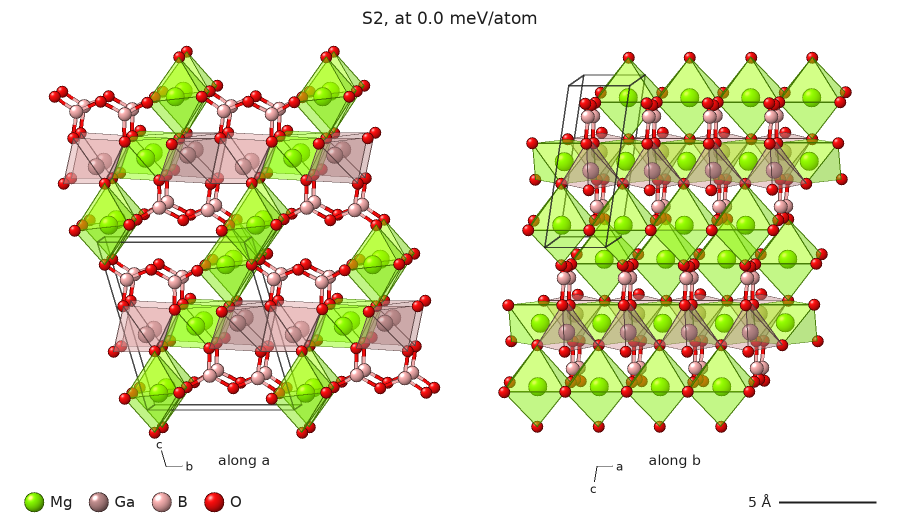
S2, at 0.0 meV/atom, seen along a (left) and along b (right), with its conventional cell outlined. Polyhedra are drawn round Mg and Ga.

S3, with 42 atoms in the cell that was calculated:
P-1; a 4.658, b 8.073, c 9.760, α 89.8, β 90.0, γ 89.9
Mg 2i 0.501 0.665 0.472
Mg 2i 0.503 0.666 0.773
Mg 2i 0.001 0.832 0.532
Ga 2i 0.003 0.832 0.228
Ga 1d 0.500 0.000 0.000
Ga 1c 0.000 0.500 0.000
B 2i 0.509 0.668 0.120
B 2i 0.009 0.834 0.884
B 2i 0.500 0.999 0.366
B 2i 0.001 0.500 0.367
O 2i 0.871 0.686 0.884
O 2i 0.382 0.154 0.380
O 2i 0.152 0.019 0.124
O 2i 0.202 0.019 0.629
O 2i 0.303 0.843 0.886
O 2i 0.324 0.860 0.371
O 2i 0.648 0.819 0.124
O 2i 0.879 0.660 0.369
O 2i 0.661 0.524 0.116
O 2i 0.707 0.517 0.623
O 2i 0.789 0.335 0.874
O 2i 0.827 0.364 0.377
Mg has 6 O at 1.98–2.19 Å; Ga has 6 O at 1.92–2.07 Å; B has 3 O at 1.36–1.40 Å.
Volume 8.74 Å³/atom. Energy +2.0 meV/atom.
By those neighbours, the Mg polyhedra share corners, edges and faces with one another and form sheets; the Ga polyhedra share corners with one another and form sheets; no two B share an anion. All the bonds between cations and anions together form a three-dimensional network.

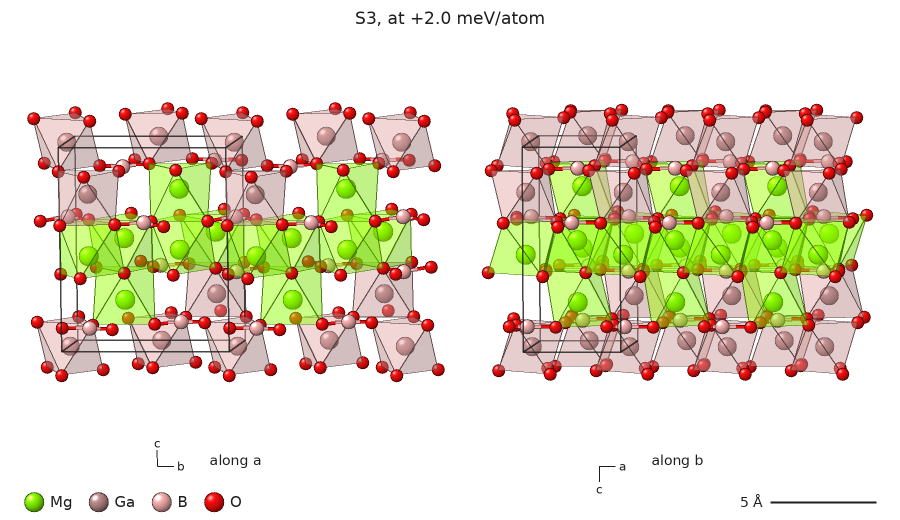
S3, at +2.0 meV/atom, seen along a (left) and along b (right), with its conventional cell outlined. Polyhedra are drawn round Mg and Ga.

S4, with 63 atoms in the cell that was calculated:
P1; a 8.069, b 8.070, c 10.807, α 68.1, β 68.1, γ 60.0
Mg 0.488 0.823 0.529
Mg 0.589 0.924 0.229
Mg 0.841 0.511 0.469
Mg 0.823 0.156 0.529
Mg 0.922 0.256 0.229
Mg 0.175 0.843 0.472
Mg 0.075 0.742 0.773
Mg 0.156 0.490 0.531
Mg 0.510 0.175 0.469
Ga 0.740 0.409 0.773
Ga 0.996 0.997 0.003
Ga 0.328 0.330 0.003
Ga 0.257 0.590 0.228
Ga 0.408 0.075 0.773
Ga 0.669 0.669 0.003
B 0.371 0.709 0.881
B 0.959 0.631 0.117
B 0.786 0.787 0.636
B 0.878 0.876 0.370
B 0.703 0.040 0.879
B 0.296 0.957 0.119
B 0.118 0.122 0.636
B 0.207 0.211 0.369
B 0.041 0.369 0.883
B 0.624 0.294 0.114
B 0.455 0.454 0.636
B 0.542 0.542 0.369
O 0.857 0.537 0.117
O 0.654 0.373 0.632
O 0.176 0.810 0.884
O 0.322 0.013 0.380
O 0.869 0.825 0.118
O 0.706 0.671 0.631
O 0.468 0.512 0.877
O 0.617 0.655 0.379
O 0.156 0.522 0.124
O 0.004 0.323 0.631
O 0.478 0.803 0.877
O 0.679 0.949 0.381
O 0.188 0.862 0.125
O 0.984 0.712 0.624
O 0.506 0.146 0.875
O 0.653 0.343 0.380
O 0.202 0.153 0.118
O 0.044 0.011 0.625
O 0.795 0.845 0.881
O 0.954 0.988 0.378
O 0.490 0.853 0.118
O 0.343 0.652 0.624
O 0.807 0.138 0.875
O 0.009 0.290 0.378
O 0.518 0.205 0.114
O 0.319 0.046 0.630
O 0.843 0.475 0.878
O 0.994 0.676 0.372
O 0.529 0.491 0.122
O 0.376 0.337 0.631
O 0.135 0.173 0.877
O 0.288 0.328 0.373
O 0.820 0.192 0.114
O 0.669 0.986 0.631
O 0.143 0.461 0.885
O 0.342 0.622 0.372
Mg has 6 O at 1.97–2.21 Å; Ga has 6 O at 1.93–2.08 Å; B has 3 O at 1.36–1.41 Å.
Volume 8.73 Å³/atom. Energy +3.0 meV/atom.
By those neighbours, the Mg polyhedra share corners, edges and faces with one another and form sheets; the Ga polyhedra share corners with one another and form sheets; no two B share an anion. All the bonds between cations and anions together form a three-dimensional network.

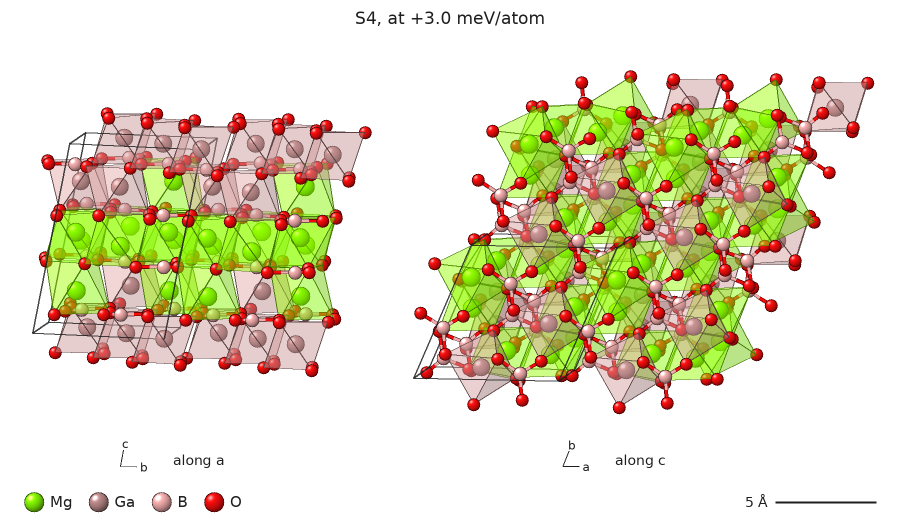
S4, at +3.0 meV/atom, seen along a (left) and along c (right), with its conventional cell outlined. Polyhedra are drawn round Mg and Ga.

S5, with 63 atoms in the cell that was calculated:
P1; a 4.659, b 10.827, c 12.330, α 65.9, β 79.2, γ 77.6
Mg 0.834 0.492 0.836
Mg 0.260 0.556 0.927
Mg 0.501 0.496 0.502
Mg 0.398 0.796 0.401
Mg 0.927 0.551 0.594
Mg 0.030 0.250 0.695
Mg 0.165 0.496 0.169
Mg 0.064 0.797 0.070
Mg 0.589 0.557 0.260
Ga 0.548 0.023 0.882
Ga 0.738 0.795 0.735
Ga 0.357 0.252 0.027
Ga 0.215 0.022 0.548
Ga 0.878 0.019 0.218
Ga 0.691 0.252 0.363
B 0.334 0.659 0.670
B 0.942 0.144 0.954
B 0.151 0.903 0.810
B 0.422 0.392 0.759
B 0.003 0.652 0.340
B 0.630 0.138 0.620
B 0.799 0.908 0.477
B 0.094 0.387 0.427
B 0.672 0.654 0.004
B 0.282 0.148 0.285
B 0.470 0.912 0.141
B 0.758 0.386 0.095
O 0.487 0.396 0.864
O 0.268 0.648 0.571
O 0.442 0.138 0.720
O 0.344 0.898 0.710
O 0.639 0.401 0.666
O 0.626 0.652 0.686
O 0.839 0.140 0.860
O 0.855 0.896 0.814
O 0.132 0.400 0.746
O 0.114 0.653 0.766
O 0.239 0.150 0.949
O 0.254 0.907 0.904
O 0.159 0.398 0.526
O 0.939 0.643 0.238
O 0.087 0.148 0.384
O 0.988 0.911 0.377
O 0.314 0.391 0.332
O 0.294 0.646 0.352
O 0.516 0.146 0.520
O 0.503 0.910 0.481
O 0.801 0.391 0.413
O 0.786 0.645 0.434
O 0.927 0.136 0.615
O 0.913 0.900 0.577
O 0.824 0.392 0.197
O 0.606 0.651 0.899
O 0.751 0.151 0.053
O 0.655 0.908 0.041
O 0.977 0.394 0.000
O 0.961 0.644 0.019
O 0.176 0.151 0.186
O 0.172 0.911 0.147
O 0.466 0.395 0.078
O 0.454 0.643 0.098
O 0.578 0.150 0.282
O 0.581 0.911 0.237
Mg has 6 O at 1.97–2.22 Å; Ga has 6 O at 1.92–2.08 Å; B has 3 O at 1.36–1.41 Å.
Volume 8.75 Å³/atom. Energy +3.1 meV/atom.
By those neighbours, the Mg polyhedra share corners, edges and faces with one another and form sheets; the Ga polyhedra share corners with one another and form sheets; no two B share an anion. All the bonds between cations and anions together form a three-dimensional network.

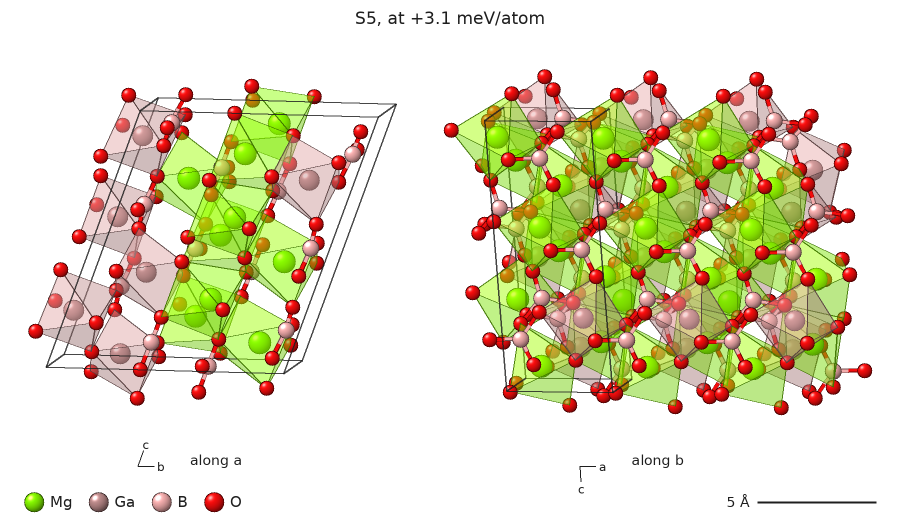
S5, at +3.1 meV/atom, seen along a (left) and along b (right), with its conventional cell outlined. Polyhedra are drawn round Mg and Ga.

S6, with 42 atoms in the cell that was calculated:
P-1; a 4.657, b 8.074, c 9.751, α 89.9, β 89.9, γ 90.0
Mg 2i 0.251 0.417 0.969
Mg 2i 0.750 0.917 0.271
Mg 2i 0.750 0.917 0.972
Ga 2i 0.751 0.585 0.727
Ga 2i 0.744 0.245 0.502
B 2i 0.253 0.418 0.619
B 2i 0.253 0.084 0.383
B 2i 0.248 0.750 0.864
B 2i 0.753 0.250 0.869
O 2i 0.115 0.934 0.383
O 2i 0.129 0.904 0.876
O 2i 0.908 0.769 0.622
O 2i 0.454 0.271 0.129
O 2i 0.545 0.093 0.381
O 2i 0.074 0.610 0.869
O 2i 0.394 0.569 0.623
O 2i 0.631 0.410 0.872
O 2i 0.405 0.275 0.617
O 2i 0.955 0.765 0.123
O 2i 0.046 0.584 0.378
O 2i 0.577 0.115 0.879
Mg has 6 O at 1.97–2.20 Å; Ga has 6 O at 1.94–2.07 Å; B has 3 O at 1.35–1.41 Å.
Volume 8.73 Å³/atom. Energy +4.0 meV/atom.
By those neighbours, the Mg polyhedra share corners, edges and faces with one another and form sheets; the Ga polyhedra share corners with one another and form chains; no two B share an anion. All the bonds between cations and anions together form a three-dimensional network.

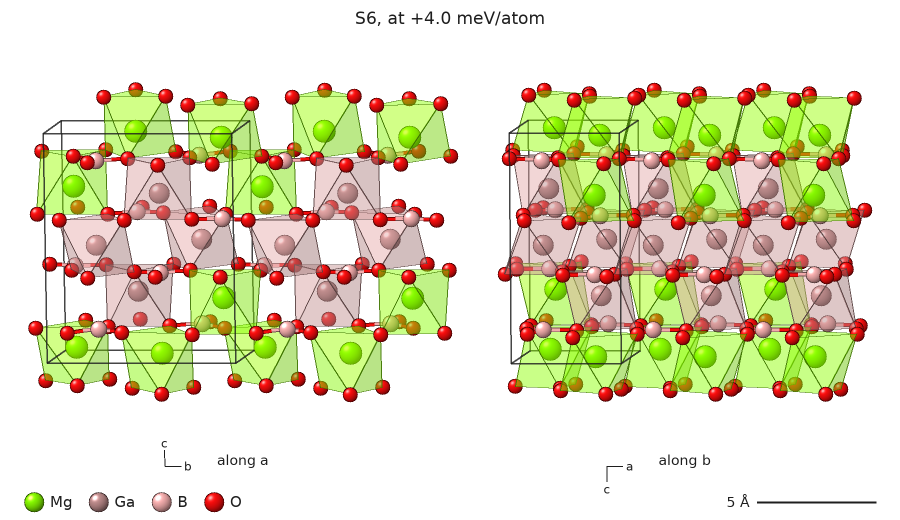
S6, at +4.0 meV/atom, seen along a (left) and along b (right), with its conventional cell outlined. Polyhedra are drawn round Mg and Ga.

S7, with 21 atoms in the cell that was calculated:
P3; a 4.663, b 4.663, c 9.779, α 90.0, β 90.0, γ 120.0
Mg 1a 0.000 0.000 0.510
Mg 1c 0.667 0.333 0.449
Mg 1c 0.667 0.333 0.748
Ga 1a 0.000 0.000 0.204
Ga 1b 0.333 0.667 0.970
B 1a 0.000 0.000 0.865
B 1c 0.667 0.333 0.100
B 1b 0.333 0.667 0.603
B 1b 0.333 0.667 0.337
O 3d 0.660 0.034 0.102
O 3d 0.609 0.978 0.596
O 3d 0.699 0.713 0.863
O 3d 0.648 0.704 0.344
Mg has 6 O at 1.97–2.23 Å; Ga has 6 O at 1.92–2.08 Å; B has 3 O at 1.37–1.39 Å.
Volume 8.77 Å³/atom. Energy +4.3 meV/atom.
By those neighbours, the Mg polyhedra share corners, edges and faces with one another and form sheets; the Ga polyhedra share corners with one another and form sheets; no two B share an anion. All the bonds between cations and anions together form a three-dimensional network.

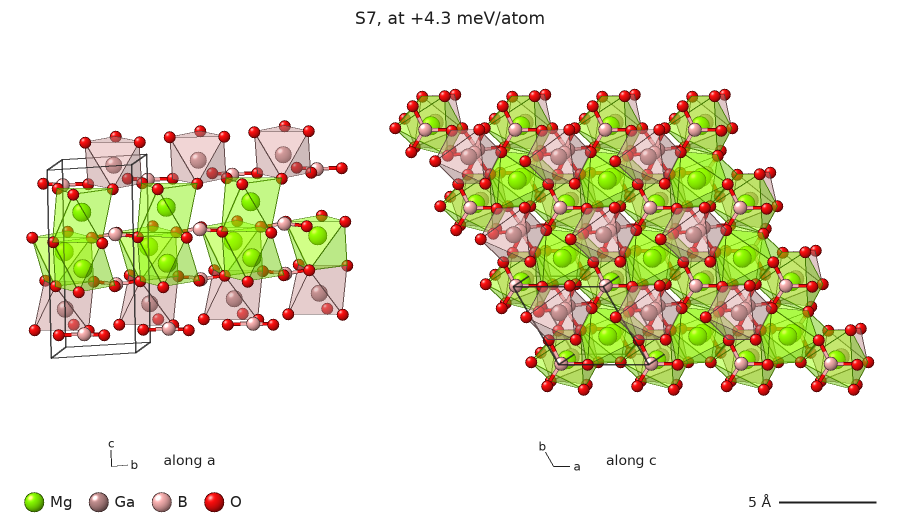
S7, at +4.3 meV/atom, seen along a (left) and along c (right), with its conventional cell outlined. Polyhedra are drawn round Mg and Ga.

S8, with 21 atoms in the cell that was calculated:
P-1; a 3.139, b 7.617, c 8.719, α 99.2, β 99.9, γ 94.6
Mg 1d 0.500 0.000 0.000
Mg 2i 0.673 0.853 0.376
Ga 2i 0.964 0.693 0.036
B 2i 0.082 0.512 0.290
B 2i 0.832 0.812 0.711
O 2i 0.897 0.480 0.127
O 2i 0.901 0.859 0.876
O 2i 0.801 0.634 0.644
O 2i 0.139 0.682 0.363
O 2i 0.527 0.803 0.123
O 2i 0.797 0.940 0.620
Mg has 6 O at 1.98–2.24 Å; Ga has 5 O at 1.87–2.03 Å; B has 3 O at 1.33–1.42 Å.
Volume 9.59 Å³/atom. Energy +4.3 meV/atom.
By those neighbours, the Mg polyhedra share corners and edges with one another and form sheets; the Ga polyhedra share corners and edges with one another and form chains; the B polyhedra share corners with one another and form isolated groups. All the bonds between cations and anions together form a three-dimensional network.

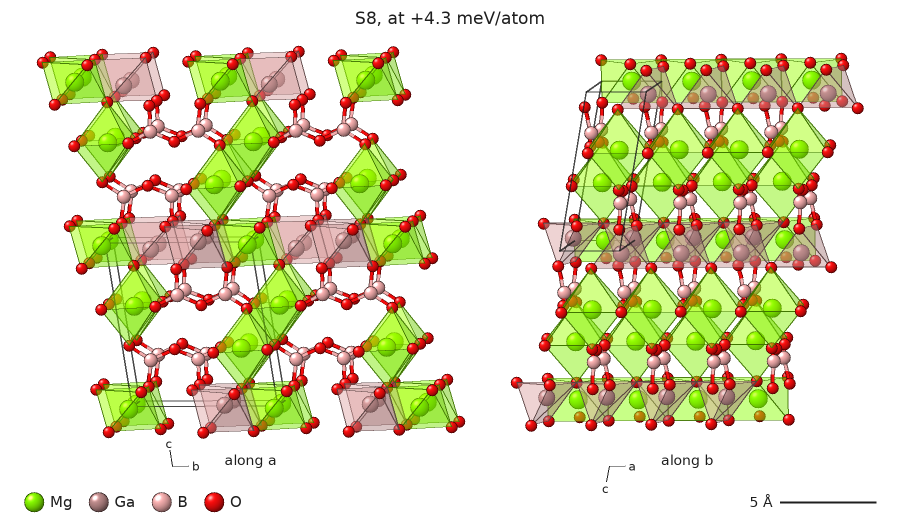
S8, at +4.3 meV/atom, seen along a (left) and along b (right), with its conventional cell outlined. Polyhedra are drawn round Mg and Ga.

S9, with 63 atoms in the cell that was calculated:
P-1; a 4.662, b 9.755, c 12.342, α 89.9, β 79.1, γ 89.9
Mg 2i 0.723 0.028 0.555
Mg 2i 0.723 0.728 0.555
Mg 2i 0.388 0.032 0.222
Mg 2i 0.944 0.969 0.111
Mg 1e 0.500 0.500 0.000
Ga 2i 0.838 0.498 0.336
Ga 2i 0.388 0.726 0.225
Ga 2i 0.945 0.274 0.113
B 2i 0.725 0.384 0.556
B 2i 0.830 0.131 0.333
B 2i 0.831 0.865 0.333
B 2i 0.383 0.378 0.222
B 2i 0.940 0.628 0.111
B 2i 0.502 0.135 0.000
O 2i 0.362 0.617 0.544
O 2i 0.004 0.127 0.227
O 2i 0.186 0.384 0.318
O 2i 0.137 0.871 0.319
O 2i 0.987 0.619 0.437
O 2i 0.961 0.121 0.424
O 2i 0.682 0.379 0.223
O 2i 0.704 0.871 0.240
O 2i 0.486 0.623 0.347
O 2i 0.532 0.123 0.343
O 2i 0.662 0.876 0.436
O 2i 0.042 0.623 0.210
O 2i 0.672 0.126 0.895
O 2i 0.865 0.370 0.987
O 2i 0.799 0.875 0.987
O 2i 0.646 0.630 0.113
O 2i 0.634 0.127 0.091
O 2i 0.294 0.369 0.122
Mg has 6 O at 1.97–2.19 Å; Ga has 6 O at 1.90–2.12 Å; B has 3 O at 1.36–1.41 Å.
Volume 8.75 Å³/atom. Energy +4.3 meV/atom.
By those neighbours, the Mg polyhedra share corners, edges and faces with one another and form isolated groups and sheets; the Ga polyhedra share corners with one another and form chains; no two B share an anion. All the bonds between cations and anions together form a three-dimensional network.

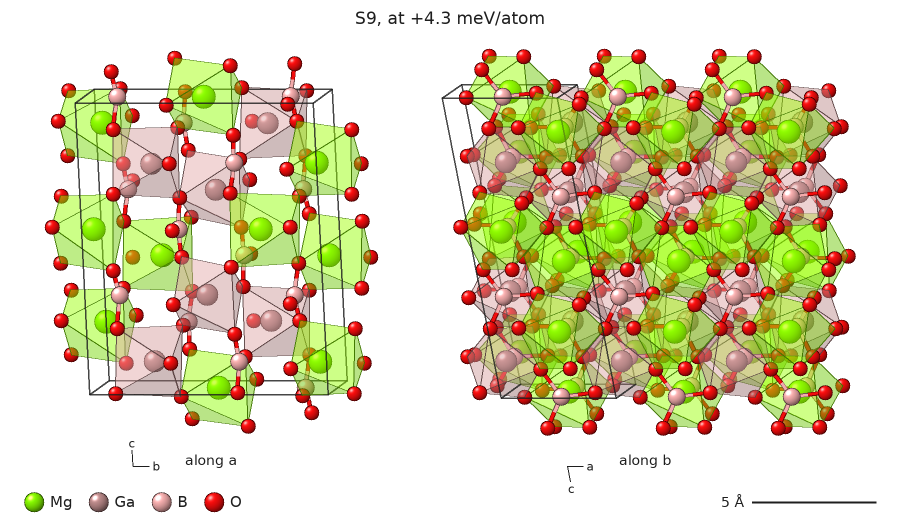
S9, at +4.3 meV/atom, seen along a (left) and along b (right), with its conventional cell outlined. Polyhedra are drawn round Mg and Ga.

S10, with 21 atoms in the cell that was calculated:
P-3; a 4.676, b 4.676, c 9.757, α 90.0, β 90.0, γ 120.0
Mg 2d 0.333 0.667 0.468
Mg 1a 0.000 0.000 0.000
Ga 2d 0.333 0.667 0.776
B 2d 0.667 0.333 0.870
B 2c 0.000 0.000 0.366
O 6g 0.315 0.041 0.375
O 6g 0.626 0.961 0.130
Mg has 6 O at 2.02–2.16 Å; Ga has 6 O at 1.89–2.12 Å; B has 3 O at 1.37–1.39 Å.
Volume 8.80 Å³/atom. Energy +4.4 meV/atom.
By those neighbours, the Mg polyhedra share edges with one another and form isolated groups and sheets; no two Ga share an anion; no two B share an anion. All the bonds between cations and anions together form a three-dimensional network.

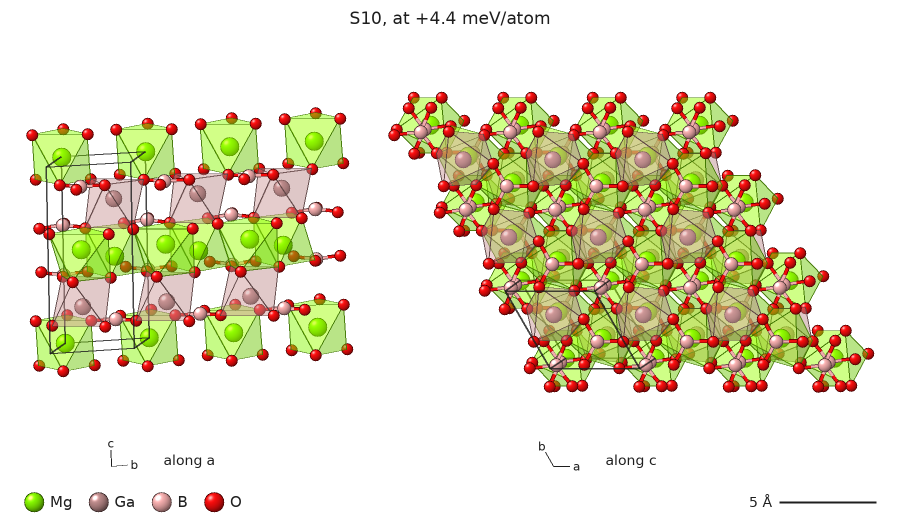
S10, at +4.4 meV/atom, seen along a (left) and along c (right), with its conventional cell outlined. Polyhedra are drawn round Mg and Ga.

S11, with 63 atoms in the cell that was calculated:
P1; a 4.659, b 10.825, c 12.336, α 65.8, β 79.2, γ 77.6
Mg 0.596 0.490 0.505
Mg 0.356 0.548 0.933
Mg 0.266 0.486 0.176
Mg 0.497 0.792 0.405
Mg 0.020 0.551 0.596
Mg 0.788 0.247 0.364
Mg 0.933 0.487 0.841
Mg 0.690 0.547 0.266
Mg 0.455 0.247 0.035
Ga 0.315 0.020 0.549
Ga 0.830 0.792 0.738
Ga 0.123 0.247 0.697
Ga 0.968 0.022 0.221
Ga 0.642 0.022 0.886
Ga 0.164 0.791 0.075
B 0.431 0.653 0.675
B 0.712 0.137 0.625
B 0.238 0.897 0.816
B 0.184 0.386 0.431
B 0.101 0.651 0.341
B 0.377 0.133 0.293
B 0.899 0.901 0.482
B 0.852 0.394 0.094
B 0.764 0.660 0.005
B 0.057 0.136 0.957
B 0.579 0.900 0.146
B 0.522 0.385 0.763
O 0.255 0.386 0.537
O 0.370 0.637 0.578
O 0.193 0.136 0.394
O 0.433 0.895 0.718
O 0.401 0.397 0.337
O 0.724 0.648 0.690
O 0.607 0.135 0.531
O 0.940 0.898 0.817
O 0.895 0.396 0.417
O 0.209 0.650 0.770
O 0.009 0.139 0.623
O 0.341 0.896 0.914
O 0.916 0.401 0.196
O 0.033 0.650 0.235
O 0.867 0.136 0.055
O 0.085 0.900 0.383
O 0.070 0.401 0.000
O 0.390 0.641 0.356
O 0.262 0.135 0.197
O 0.604 0.898 0.490
O 0.562 0.402 0.079
O 0.884 0.641 0.436
O 0.671 0.138 0.285
O 0.013 0.895 0.582
O 0.583 0.400 0.861
O 0.698 0.654 0.903
O 0.519 0.140 0.725
O 0.771 0.897 0.045
O 0.743 0.389 0.669
O 0.056 0.653 0.019
O 0.946 0.141 0.856
O 0.283 0.894 0.150
O 0.229 0.388 0.749
O 0.545 0.652 0.100
O 0.353 0.135 0.952
O 0.686 0.901 0.240
Mg has 6 O at 1.96–2.25 Å; Ga has 6 O at 1.91–2.11 Å; B has 3 O at 1.35–1.41 Å.
Volume 8.74 Å³/atom. Energy +4.4 meV/atom.
By those neighbours, the Mg polyhedra share corners, edges and faces with one another and form sheets; the Ga polyhedra share corners with one another and form chains; no two B share an anion. All the bonds between cations and anions together form a three-dimensional network.

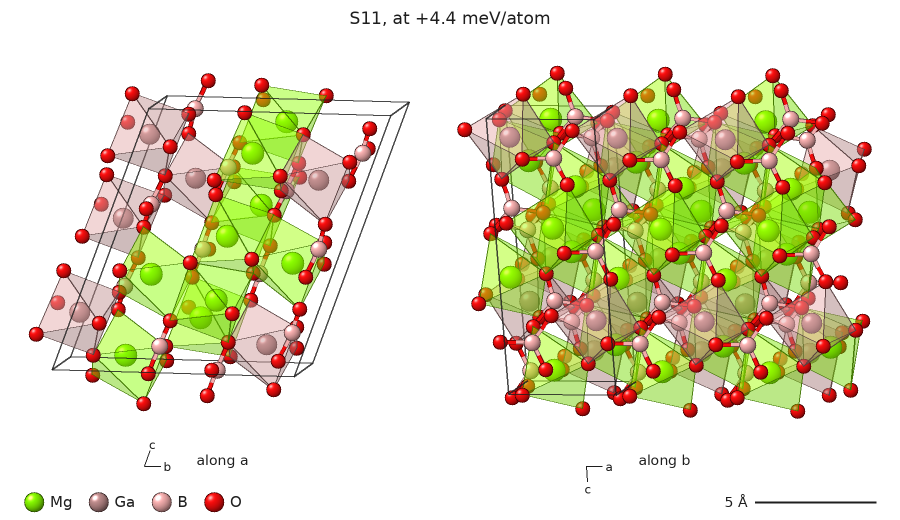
S11, at +4.4 meV/atom, seen along a (left) and along b (right), with its conventional cell outlined. Polyhedra are drawn round Mg and Ga.

S12, with 63 atoms in the cell that was calculated:
P1; a 4.659, b 10.820, c 12.331, α 109.1, β 100.8, γ 102.4
Mg 0.329 0.491 0.164
Mg 0.814 0.554 0.073
Mg 0.995 0.495 0.498
Mg 0.199 0.796 0.598
Mg 0.478 0.550 0.407
Mg 0.276 0.250 0.308
Mg 0.659 0.492 0.829
Mg 0.144 0.552 0.737
Mg 0.946 0.253 0.636
Ga 0.567 0.025 0.120
Ga 0.527 0.795 0.267
Ga 0.613 0.251 0.972
Ga 0.240 0.028 0.457
Ga 0.909 0.024 0.781
Ga 0.863 0.796 0.928
B 0.995 0.658 0.330
B 0.097 0.142 0.046
B 0.037 0.898 0.186
B 0.818 0.390 0.241
B 0.659 0.659 0.663
B 0.752 0.134 0.377
B 0.721 0.907 0.523
B 0.483 0.395 0.575
B 0.327 0.660 0.997
B 0.426 0.143 0.715
B 0.380 0.906 0.858
B 0.149 0.391 0.908
O 0.646 0.394 0.135
O 0.157 0.646 0.428
O 0.837 0.135 0.275
O 0.940 0.894 0.284
O 0.693 0.401 0.334
O 0.685 0.650 0.312
O 0.291 0.137 0.141
O 0.331 0.894 0.184
O 0.120 0.398 0.253
O 0.119 0.652 0.234
O 0.801 0.145 0.048
O 0.838 0.898 0.088
O 0.313 0.400 0.473
O 0.835 0.657 0.769
O 0.516 0.142 0.616
O 0.634 0.908 0.624
O 0.362 0.403 0.671
O 0.356 0.651 0.651
O 0.963 0.139 0.473
O 0.009 0.905 0.516
O 0.789 0.403 0.590
O 0.781 0.649 0.569
O 0.461 0.134 0.382
O 0.503 0.897 0.423
O 0.990 0.405 0.810
O 0.491 0.650 0.098
O 0.193 0.148 0.948
O 0.287 0.901 0.958
O 0.023 0.395 0.003
O 0.021 0.654 0.982
O 0.640 0.149 0.815
O 0.677 0.904 0.856
O 0.458 0.397 0.924
O 0.454 0.653 0.903
O 0.139 0.146 0.722
O 0.183 0.909 0.764
Mg has 6 O at 1.96–2.20 Å; Ga has 6 O at 1.90–2.14 Å; B has 3 O at 1.35–1.42 Å.
Volume 8.74 Å³/atom. Energy +5.1 meV/atom.
By those neighbours, the Mg polyhedra share corners, edges and faces with one another and form sheets; the Ga polyhedra share corners with one another and form chains; no two B share an anion. All the bonds between cations and anions together form a three-dimensional network.

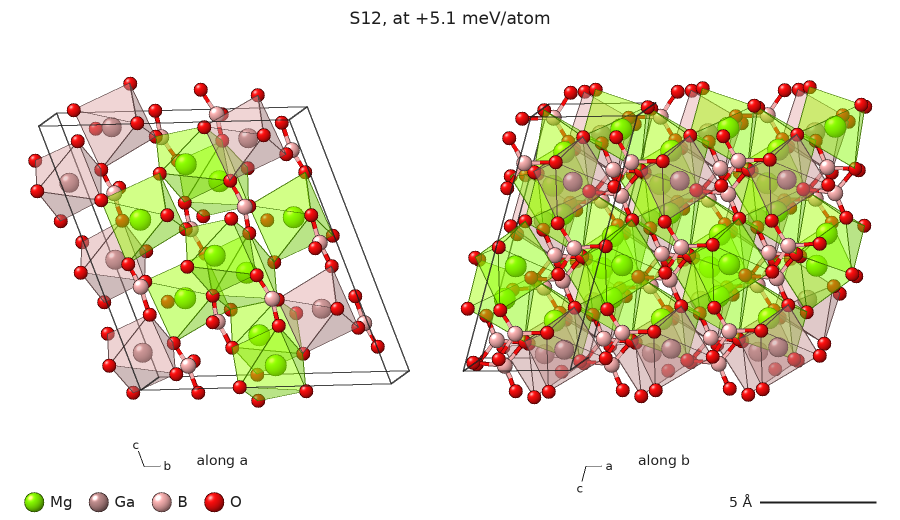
S12, at +5.1 meV/atom, seen along a (left) and along b (right), with its conventional cell outlined. Polyhedra are drawn round Mg and Ga.

S13, with 63 atoms in the cell that was calculated:
P-1; a 3.148, b 10.507, c 18.841, α 80.7, β 86.5, γ 82.3
Mg 1d 0.500 0.000 0.000
Mg 2i 0.893 0.465 0.841
Mg 2i 0.904 0.667 0.667
Mg 2i 0.167 0.131 0.507
Mg 2i 0.505 0.202 0.826
Ga 2i 0.320 0.744 0.781
Ga 2i 0.527 0.410 0.447
Ga 2i 0.083 0.923 0.886
B 2i 0.285 0.634 0.926
B 2i 0.916 0.255 0.966
B 2i 0.531 0.300 0.593
B 2i 0.267 0.922 0.633
B 2i 0.493 0.412 0.701
B 2i 0.096 0.033 0.741
O 2i 0.360 0.752 0.882
O 2i 0.949 0.129 0.005
O 2i 0.850 0.360 0.003
O 2i 0.341 0.530 0.894
O 2i 0.864 0.652 0.773
O 2i 0.953 0.273 0.893
O 2i 0.467 0.538 0.662
O 2i 0.350 0.797 0.672
O 2i 0.189 0.027 0.669
O 2i 0.621 0.196 0.560
O 2i 0.929 0.682 0.561
O 2i 0.040 0.914 0.785
O 2i 0.057 0.137 0.774
O 2i 0.563 0.306 0.665
O 2i 0.539 0.015 0.894
O 2i 0.266 0.940 0.560
O 2i 0.455 0.394 0.774
O 2i 0.390 0.417 0.548
Mg has 6 O at 1.98–2.24 Å; Ga has 5 O at 1.86–2.05 Å; B has 3 O at 1.33–1.41 Å.
Volume 9.67 Å³/atom. Energy +6.3 meV/atom.
By those neighbours, the Mg polyhedra share corners and edges with one another and form sheets; the Ga polyhedra share corners and edges with one another and form chains; the B polyhedra share corners with one another and form isolated groups. All the bonds between cations and anions together form a three-dimensional network.

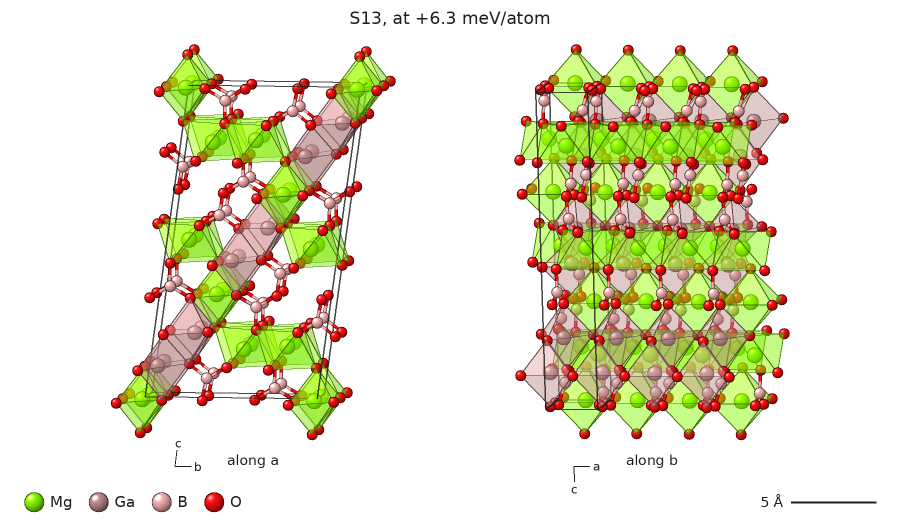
S13, at +6.3 meV/atom, seen along a (left) and along b (right), with its conventional cell outlined. Polyhedra are drawn round Mg and Ga.

S14, with 63 atoms in the cell that was calculated:
P1; a 8.401, b 8.987, c 9.512, α 98.2, β 115.1, γ 102.2
Mg 0.499 0.500 0.332
Mg 0.162 0.126 0.154
Mg 0.835 0.873 0.510
Mg 0.506 0.499 0.669
Mg 0.167 0.129 0.493
Mg 0.835 0.868 0.838
Mg 0.503 0.499 0.999
Mg 0.162 0.130 0.822
Mg 0.827 0.536 0.958
Ga 0.175 0.464 0.374
Ga 0.823 0.533 0.291
Ga 0.176 0.465 0.707
Ga 0.826 0.538 0.625
Ga 0.170 0.463 0.038
Ga 0.836 0.864 0.176
B 0.484 0.785 0.199
B 0.835 0.203 0.549
B 0.167 0.795 0.123
B 0.514 0.217 0.460
B 0.480 0.784 0.533
B 0.837 0.199 0.882
B 0.159 0.795 0.441
B 0.516 0.216 0.796
B 0.487 0.783 0.876
B 0.829 0.195 0.214
B 0.168 0.800 0.782
B 0.513 0.216 0.127
O 0.428 0.620 0.150
O 0.227 0.377 0.214
O 0.951 0.113 0.578
O 0.669 0.862 0.271
O 0.094 0.636 0.092
O 0.913 0.366 0.585
O 0.647 0.141 0.484
O 0.353 0.862 0.178
O 0.771 0.624 0.449
O 0.574 0.383 0.512
O 0.333 0.144 0.388
O 0.047 0.885 0.098
O 0.422 0.618 0.481
O 0.230 0.379 0.550
O 0.951 0.106 0.914
O 0.660 0.859 0.606
O 0.084 0.634 0.411
O 0.914 0.358 0.911
O 0.649 0.138 0.821
O 0.345 0.859 0.505
O 0.771 0.628 0.777
O 0.573 0.380 0.850
O 0.334 0.139 0.721
O 0.041 0.885 0.407
O 0.429 0.620 0.817
O 0.231 0.380 0.883
O 0.941 0.099 0.242
O 0.673 0.857 0.957
O 0.091 0.638 0.744
O 0.912 0.357 0.255
O 0.643 0.137 0.150
O 0.358 0.862 0.851
O 0.771 0.633 0.126
O 0.576 0.382 0.182
O 0.332 0.144 0.054
O 0.052 0.889 0.750
Mg has 5 or 6 O at 1.94–2.33 Å; Ga has 5 or 6 O at 1.82–2.19 Å; B has 3 O at 1.33–1.41 Å.
Volume 9.73 Å³/atom. Energy +7.4 meV/atom.
By those neighbours, the Mg polyhedra share corners and edges with one another and form sheets; the Ga polyhedra share corners and edges with one another and form chains; the B polyhedra share corners with one another and form isolated groups. All the bonds between cations and anions together form a three-dimensional network.

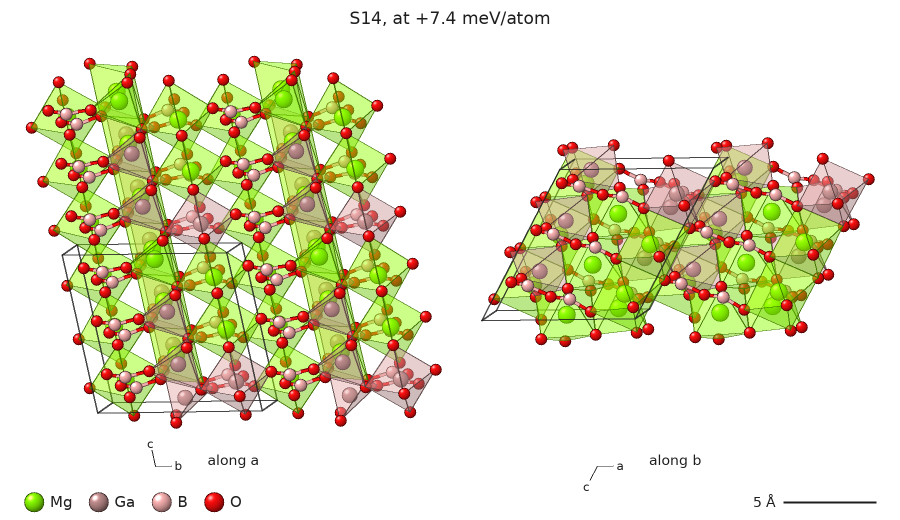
S14, at +7.4 meV/atom, seen along a (left) and along b (right), with its conventional cell outlined. Polyhedra are drawn round Mg and Ga.

S15, with 63 atoms in the cell that was calculated:
P1; a 4.671, b 9.756, c 12.351, α 90.0, β 100.9, γ 90.0
Mg 0.000 0.511 0.000
Mg 0.556 0.450 0.111
Mg 0.555 0.752 0.110
Mg 0.671 0.511 0.333
Mg 0.225 0.447 0.445
Mg 0.782 0.977 0.558
Mg 0.336 0.510 0.667
Mg 0.891 0.447 0.778
Mg 0.447 0.976 0.889
Ga 0.001 0.205 0.000
Ga 0.109 0.975 0.220
Ga 0.670 0.204 0.333
Ga 0.223 0.753 0.443
Ga 0.335 0.203 0.666
Ga 0.896 0.755 0.781
B 0.993 0.858 0.001
B 0.552 0.104 0.112
B 0.117 0.608 0.222
B 0.112 0.341 0.222
B 0.676 0.857 0.334
B 0.229 0.105 0.443
B 0.779 0.612 0.556
B 0.780 0.343 0.555
B 0.336 0.847 0.666
B 0.892 0.109 0.778
B 0.445 0.611 0.889
B 0.447 0.343 0.889
O 0.362 0.111 0.014
O 0.050 0.605 0.328
O 0.777 0.864 0.237
O 0.823 0.348 0.236
O 0.850 0.106 0.115
O 0.896 0.597 0.133
O 0.376 0.856 0.332
O 0.334 0.350 0.314
O 0.451 0.102 0.211
O 0.403 0.600 0.211
O 0.190 0.866 0.100
O 0.178 0.348 0.118
O 0.030 0.102 0.344
O 0.715 0.602 0.660
O 0.429 0.848 0.566
O 0.493 0.352 0.568
O 0.522 0.107 0.443
O 0.555 0.604 0.463
O 0.043 0.847 0.668
O 0.004 0.352 0.646
O 0.129 0.108 0.540
O 0.066 0.602 0.541
O 0.864 0.848 0.433
O 0.844 0.351 0.450
O 0.694 0.109 0.680
O 0.381 0.597 0.992
O 0.105 0.848 0.905
O 0.159 0.351 0.902
O 0.185 0.108 0.776
O 0.221 0.604 0.796
O 0.705 0.857 0.998
O 0.671 0.351 0.981
O 0.796 0.109 0.876
O 0.733 0.603 0.874
O 0.535 0.848 0.763
O 0.511 0.353 0.784
Mg has 6 O at 1.96–2.21 Å; Ga has 6 O at 1.88–2.17 Å; B has 3 O at 1.34–1.40 Å.
Volume 8.77 Å³/atom. Energy +7.5 meV/atom.
By those neighbours, the Mg polyhedra share corners, edges and faces with one another and form isolated groups and sheets; the Ga polyhedra share corners with one another and form isolated groups and chains; no two B share an anion. All the bonds between cations and anions together form a three-dimensional network.

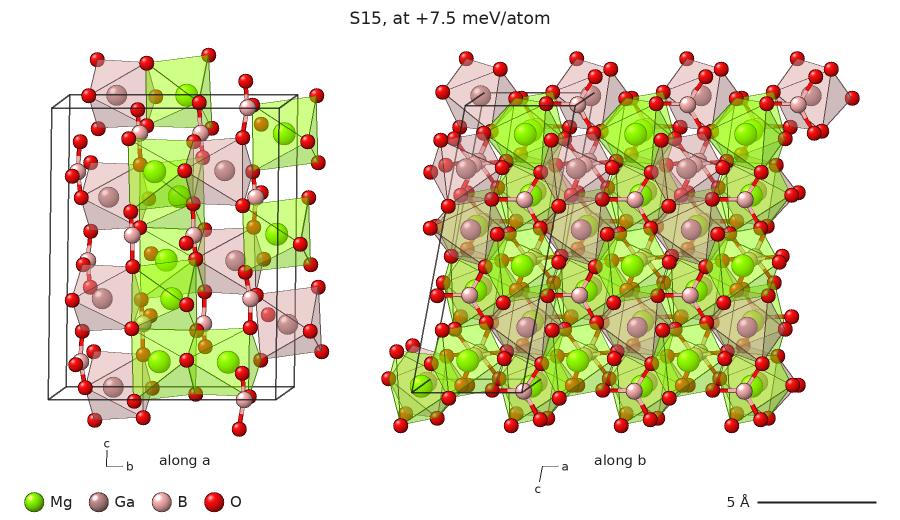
S15, at +7.5 meV/atom, seen along a (left) and along b (right), with its conventional cell outlined. Polyhedra are drawn round Mg and Ga.

S16, with 63 atoms in the cell that was calculated:
P1; a 4.667, b 9.762, c 12.339, α 90.0, β 79.1, γ 90.0
Mg 0.998 0.510 0.000
Mg 0.554 0.450 0.889
Mg 0.553 0.750 0.892
Mg 0.662 0.511 0.667
Mg 0.219 0.447 0.555
Mg 0.775 0.974 0.443
Mg 0.333 0.510 0.333
Mg 0.887 0.449 0.223
Mg 0.888 0.750 0.221
Ga 0.999 0.205 0.000
Ga 0.112 0.973 0.778
Ga 0.662 0.204 0.667
Ga 0.220 0.752 0.554
Ga 0.331 0.203 0.333
Ga 0.440 0.970 0.115
B 0.998 0.866 0.999
B 0.556 0.100 0.890
B 0.106 0.607 0.778
B 0.109 0.339 0.778
B 0.657 0.856 0.667
B 0.213 0.104 0.557
B 0.778 0.610 0.445
B 0.774 0.340 0.445
B 0.340 0.856 0.334
B 0.890 0.103 0.222
B 0.443 0.604 0.111
B 0.443 0.338 0.111
O 0.649 0.103 0.989
O 0.279 0.604 0.672
O 0.462 0.864 0.765
O 0.412 0.347 0.765
O 0.262 0.104 0.886
O 0.236 0.597 0.868
O 0.956 0.855 0.668
O 0.979 0.348 0.686
O 0.757 0.102 0.791
O 0.808 0.598 0.789
O 0.915 0.864 0.898
O 0.938 0.346 0.883
O 0.313 0.101 0.656
O 0.945 0.595 0.342
O 0.134 0.847 0.432
O 0.074 0.349 0.432
O 0.919 0.106 0.558
O 0.908 0.604 0.538
O 0.626 0.854 0.336
O 0.641 0.348 0.353
O 0.409 0.108 0.460
O 0.475 0.601 0.460
O 0.566 0.847 0.569
O 0.604 0.350 0.551
O 0.983 0.110 0.320
O 0.614 0.597 0.007
O 0.790 0.863 0.094
O 0.746 0.345 0.098
O 0.594 0.103 0.220
O 0.571 0.596 0.203
O 0.288 0.864 0.005
O 0.313 0.346 0.018
O 0.090 0.102 0.123
O 0.143 0.597 0.123
O 0.239 0.864 0.236
O 0.272 0.346 0.216
Mg has 6 O at 1.96–2.22 Å; Ga has 6 O at 1.88–2.12 Å; B has 3 O at 1.34–1.40 Å.
Volume 8.76 Å³/atom. Energy +7.6 meV/atom.
By those neighbours, the Mg polyhedra share corners, edges and faces with one another and form sheets; the Ga polyhedra share corners with one another and form chains; no two B share an anion. All the bonds between cations and anions together form a three-dimensional network.

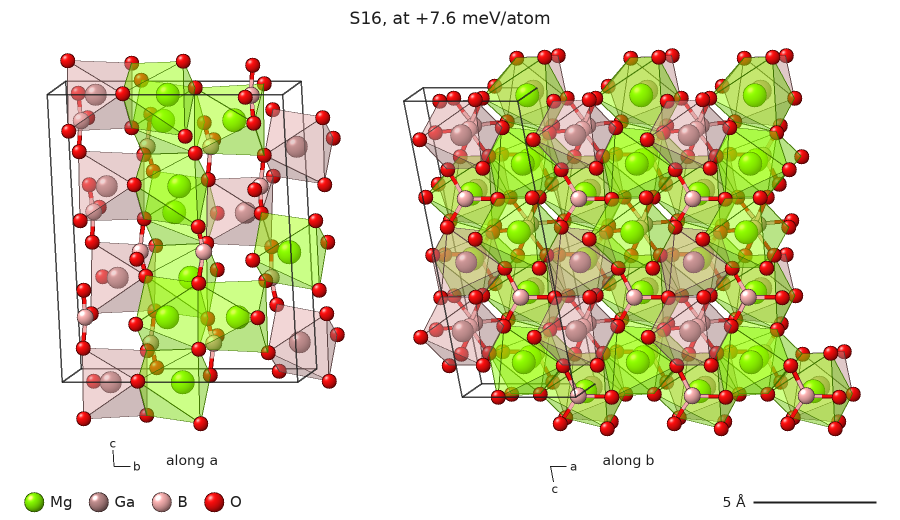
S16, at +7.6 meV/atom, seen along a (left) and along b (right), with its conventional cell outlined. Polyhedra are drawn round Mg and Ga.

S17, with 63 atoms in the cell that was calculated:
P-1; a 3.114, b 7.602, c 25.522, α 85.1, β 88.4, γ 83.5
Mg 2i 0.290 0.628 0.668
Mg 2i 0.256 0.868 0.543
Mg 2i 0.691 0.628 0.208
Mg 2i 0.231 0.410 0.124
Mg 1d 0.500 0.000 0.000
Ga 2i 0.715 0.947 0.656
Ga 2i 0.139 0.691 0.321
Ga 2i 0.793 0.344 0.006
B 2i 0.694 0.216 0.569
B 2i 0.202 0.464 0.427
B 2i 0.135 0.945 0.236
B 2i 0.658 0.766 0.096
B 2i 0.240 0.267 0.236
B 2i 0.808 0.093 0.095
O 2i 0.624 0.186 0.623
O 2i 0.155 0.482 0.372
O 2i 0.262 0.615 0.451
O 2i 0.718 0.076 0.539
O 2i 0.244 0.865 0.626
O 2i 0.202 0.302 0.452
O 2i 0.036 0.931 0.291
O 2i 0.576 0.768 0.042
O 2i 0.718 0.926 0.115
O 2i 0.148 0.798 0.212
O 2i 0.263 0.265 0.291
O 2i 0.926 0.108 0.040
O 2i 0.772 0.239 0.120
O 2i 0.226 0.108 0.214
O 2i 0.667 0.607 0.291
O 2i 0.255 0.437 0.039
O 2i 0.687 0.613 0.127
O 2i 0.228 0.422 0.206
Mg has 6 O at 1.98–2.25 Å; Ga has 5 O at 1.86–2.01 Å; B has 3 O at 1.33–1.43 Å.
Volume 9.49 Å³/atom. Energy +7.9 meV/atom.
By those neighbours, the Mg polyhedra share corners and edges with one another and form chains; the Ga polyhedra share corners and edges with one another and form chains; the B polyhedra share corners with one another and form isolated groups. All the bonds between cations and anions together form a three-dimensional network.

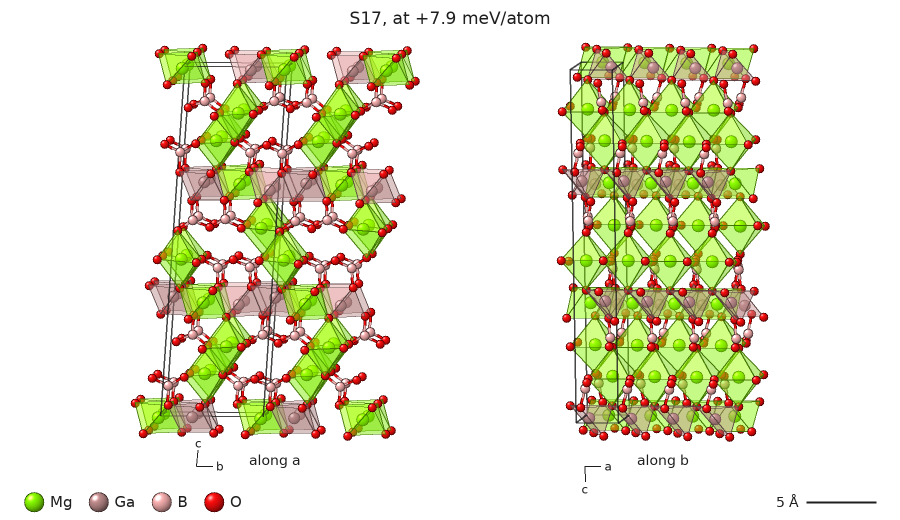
S17, at +7.9 meV/atom, seen along a (left) and along b (right), with its conventional cell outlined. Polyhedra are drawn round Mg and Ga.

S18, with 63 atoms in the cell that was calculated:
P1; a 4.665, b 9.753, c 12.337, α 90.1, β 100.8, γ 90.0
Mg 0.141 0.032 0.112
Mg 0.811 0.726 0.443
Mg 0.697 0.971 0.222
Mg 0.696 0.274 0.223
Mg 0.809 0.027 0.443
Mg 0.364 0.967 0.554
Mg 0.587 0.499 0.001
Mg 0.476 0.031 0.778
Mg 0.032 0.969 0.890
Ga 0.922 0.500 0.667
Ga 0.476 0.726 0.777
Ga 0.366 0.271 0.552
Ga 0.140 0.726 0.113
Ga 0.032 0.274 0.892
Ga 0.252 0.500 0.330
B 0.819 0.380 0.446
B 0.374 0.614 0.556
B 0.255 0.132 0.334
B 0.251 0.867 0.333
B 0.477 0.374 0.776
B 0.037 0.627 0.889
B 0.922 0.135 0.666
B 0.921 0.866 0.667
B 0.131 0.379 0.111
B 0.685 0.622 0.222
B 0.583 0.133 0.000
B 0.587 0.864 0.000
O 0.186 0.615 0.457
O 0.187 0.130 0.440
O 0.577 0.375 0.677
O 0.965 0.877 0.345
O 0.670 0.614 0.563
O 0.034 0.122 0.243
O 0.178 0.377 0.775
O 0.472 0.876 0.424
O 0.262 0.621 0.654
O 0.541 0.122 0.322
O 0.009 0.375 0.549
O 0.319 0.871 0.227
O 0.836 0.621 0.789
O 0.856 0.126 0.771
O 0.240 0.370 0.013
O 0.630 0.871 0.680
O 0.328 0.628 0.886
O 0.699 0.127 0.575
O 0.841 0.377 0.108
O 0.142 0.872 0.760
O 0.936 0.632 0.985
O 0.212 0.129 0.654
O 0.669 0.369 0.873
O 0.986 0.879 0.564
O 0.499 0.633 0.122
O 0.519 0.119 0.102
O 0.927 0.383 0.352
O 0.300 0.873 0.012
O 0.985 0.626 0.224
O 0.360 0.128 0.906
O 0.522 0.374 0.444
O 0.812 0.873 0.090
O 0.585 0.615 0.318
O 0.872 0.124 0.984
O 0.327 0.385 0.210
O 0.652 0.872 0.894
Mg has 6 O at 1.97–2.20 Å; Ga has 6 O at 1.87–2.13 Å; B has 3 O at 1.34–1.41 Å.
Volume 8.75 Å³/atom. Energy +8.0 meV/atom.
By those neighbours, the Mg polyhedra share corners, edges and faces with one another and form sheets; the Ga polyhedra share corners with one another and form chains; no two B share an anion. All the bonds between cations and anions together form a three-dimensional network.

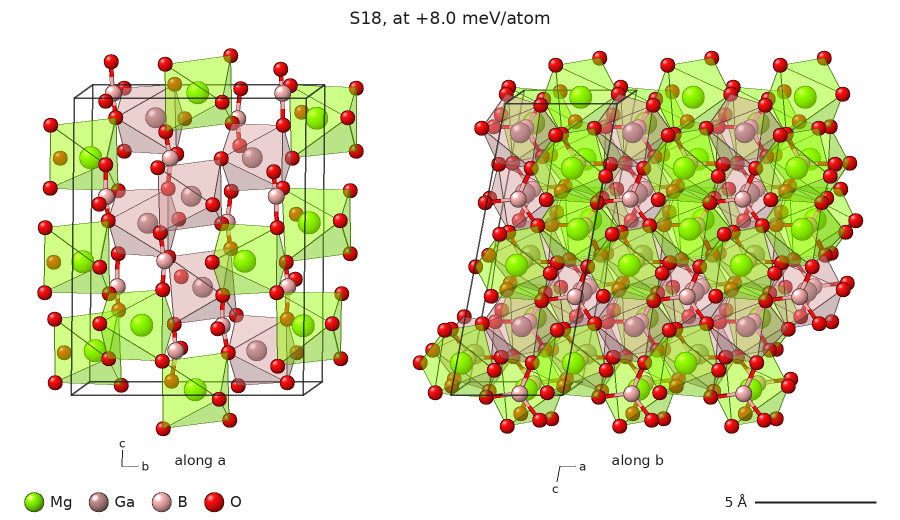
S18, at +8.0 meV/atom, seen along a (left) and along b (right), with its conventional cell outlined. Polyhedra are drawn round Mg and Ga.

S19, with 63 atoms in the cell that was calculated:
P1; a 8.106, b 9.523, c 9.942, α 99.9, β 113.7, γ 110.2
Mg 0.006 0.000 0.500
Mg 0.036 0.075 0.870
Mg 0.002 0.333 0.501
Mg 0.036 0.410 0.871
Mg 0.970 0.595 0.131
Mg 0.005 0.670 0.499
Mg 0.039 0.744 0.873
Mg 0.293 0.913 0.465
Mg 0.969 0.923 0.132
Ga 0.709 0.084 0.536
Ga 0.289 0.245 0.463
Ga 0.968 0.258 0.131
Ga 0.713 0.420 0.536
Ga 0.289 0.582 0.463
Ga 0.713 0.753 0.535
B 0.705 0.030 0.217
B 0.635 0.437 0.799
B 0.373 0.896 0.203
B 0.299 0.310 0.783
B 0.703 0.353 0.217
B 0.637 0.774 0.800
B 0.368 0.236 0.202
B 0.301 0.642 0.783
B 0.698 0.690 0.216
B 0.636 0.108 0.805
B 0.365 0.557 0.203
B 0.297 0.976 0.784
O 0.812 0.095 0.381
O 0.853 0.977 0.621
O 0.167 0.819 0.113
O 0.841 0.514 0.889
O 0.458 0.932 0.363
O 0.550 0.400 0.636
O 0.509 0.396 0.860
O 0.498 0.939 0.138
O 0.814 0.058 0.140
O 0.194 0.245 0.617
O 0.190 0.286 0.855
O 0.146 0.354 0.370
O 0.809 0.424 0.380
O 0.851 0.309 0.620
O 0.161 0.165 0.113
O 0.842 0.852 0.890
O 0.452 0.272 0.363
O 0.552 0.732 0.637
O 0.510 0.733 0.860
O 0.493 0.273 0.139
O 0.811 0.368 0.140
O 0.196 0.570 0.617
O 0.192 0.619 0.855
O 0.141 0.678 0.372
O 0.806 0.758 0.381
O 0.853 0.643 0.621
O 0.158 0.474 0.114
O 0.846 0.186 0.903
O 0.452 0.594 0.364
O 0.562 0.074 0.646
O 0.508 0.066 0.864
O 0.488 0.602 0.140
O 0.804 0.711 0.141
O 0.193 0.908 0.621
O 0.192 0.955 0.861
O 0.145 0.027 0.373
Mg has 5 or 6 O at 1.95–2.38 Å; Ga has 5 or 6 O at 1.81–2.18 Å; B has 3 O at 1.33–1.41 Å.
Volume 9.75 Å³/atom. Energy +8.5 meV/atom.
By those neighbours, the Mg polyhedra share corners and edges with one another and form sheets; the Ga polyhedra share corners and edges with one another and form chains; the B polyhedra share corners with one another and form isolated groups. All the bonds between cations and anions together form a three-dimensional network.

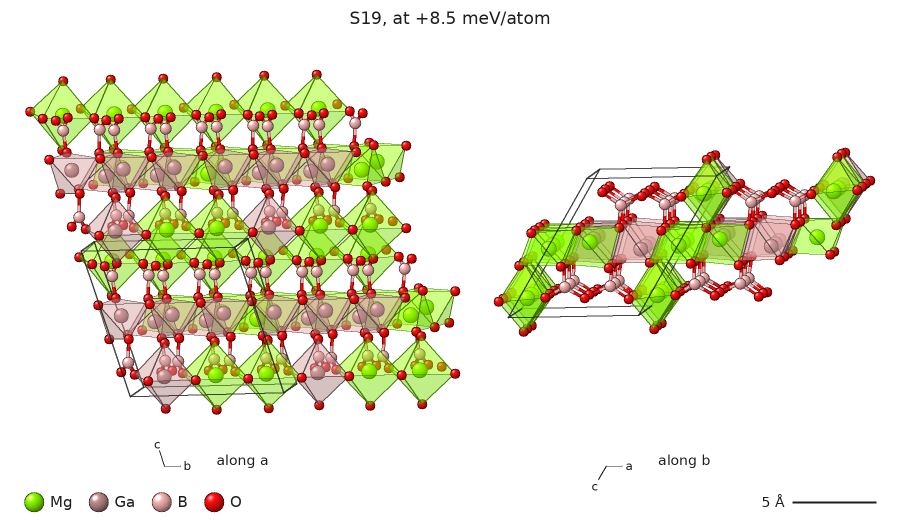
S19, at +8.5 meV/atom, seen along a (left) and along b (right), with its conventional cell outlined. Polyhedra are drawn round Mg and Ga.

S20, with 63 atoms in the cell that was calculated:
P1; a 8.514, b 9.326, c 9.723, α 98.7, β 111.3, γ 116.6
Mg 0.835 0.834 0.001
Mg 0.595 0.744 0.373
Mg 0.401 0.257 0.625
Mg 0.499 0.500 0.001
Mg 0.260 0.407 0.373
Mg 0.079 0.929 0.629
Mg 0.169 0.164 0.002
Mg 0.164 0.853 0.969
Mg 0.929 0.074 0.373
Ga 0.167 0.479 0.031
Ga 0.826 0.521 0.962
Ga 0.836 0.144 0.036
Ga 0.494 0.186 0.965
Ga 0.499 0.812 0.034
Ga 0.744 0.595 0.632
B 0.518 0.005 0.289
B 0.736 0.921 0.712
B 0.263 0.075 0.289
B 0.491 0.999 0.708
B 0.177 0.666 0.286
B 0.406 0.598 0.710
B 0.929 0.739 0.289
B 0.152 0.661 0.714
B 0.846 0.333 0.289
B 0.071 0.263 0.709
B 0.603 0.409 0.296
B 0.824 0.338 0.708
O 0.104 0.632 0.120
O 0.861 0.001 0.875
O 0.580 0.942 0.641
O 0.658 0.975 0.367
O 0.137 0.997 0.126
O 0.887 0.368 0.870
O 0.348 0.026 0.633
O 0.425 0.059 0.356
O 0.445 0.643 0.125
O 0.552 0.357 0.875
O 0.768 0.821 0.620
O 0.230 0.170 0.384
O 0.773 0.298 0.124
O 0.526 0.671 0.875
O 0.246 0.617 0.642
O 0.319 0.637 0.358
O 0.806 0.664 0.124
O 0.562 0.036 0.873
O 0.003 0.686 0.637
O 0.086 0.718 0.355
O 0.110 0.309 0.121
O 0.224 0.031 0.873
O 0.445 0.507 0.618
O 0.894 0.831 0.383
O 0.454 0.974 0.127
O 0.192 0.338 0.874
O 0.915 0.287 0.641
O 0.989 0.305 0.361
O 0.477 0.338 0.133
O 0.220 0.690 0.874
O 0.680 0.369 0.632
O 0.759 0.388 0.360
O 0.778 0.974 0.123
O 0.866 0.681 0.863
O 0.106 0.169 0.618
O 0.573 0.504 0.396
Mg has 5 or 6 O at 1.95–2.34 Å; Ga has 5 or 6 O at 1.82–2.23 Å; B has 3 O at 1.33–1.42 Å.
Volume 9.46 Å³/atom. Energy +8.8 meV/atom.

S21, with 42 atoms in the cell that was calculated:
P1; a 4.669, b 8.078, c 9.752, α 89.9, β 90.0, γ 90.0
Mg 0.253 0.419 0.969
Mg 0.752 0.586 0.032
Mg 0.750 0.919 0.969
Mg 0.250 0.086 0.030
Mg 0.250 0.084 0.729
Mg 0.252 0.754 0.504
Ga 0.750 0.918 0.276
Ga 0.753 0.588 0.727
Ga 0.750 0.249 0.507
Ga 0.253 0.419 0.276
B 0.260 0.419 0.623
B 0.246 0.086 0.377
B 0.249 0.753 0.869
B 0.751 0.252 0.140
B 0.742 0.919 0.623
B 0.757 0.584 0.375
B 0.754 0.253 0.872
B 0.252 0.752 0.138
O 0.104 0.939 0.370
O 0.046 0.236 0.881
O 0.900 0.774 0.632
O 0.431 0.890 0.130
O 0.543 0.090 0.375
O 0.072 0.613 0.875
O 0.455 0.915 0.624
O 0.927 0.390 0.131
O 0.096 0.234 0.378
O 0.545 0.731 0.878
O 0.400 0.567 0.632
O 0.869 0.096 0.132
O 0.608 0.435 0.379
O 0.635 0.412 0.875
O 0.408 0.274 0.616
O 0.958 0.772 0.129
O 0.050 0.583 0.373
O 0.578 0.118 0.883
O 0.961 0.417 0.624
O 0.133 0.907 0.883
O 0.609 0.730 0.371
O 0.454 0.273 0.132
O 0.890 0.068 0.615
O 0.369 0.594 0.129
Mg has 6 O at 1.96–2.21 Å; Ga has 6 O at 1.89–2.11 Å; B has 3 O at 1.34–1.40 Å.
Volume 8.76 Å³/atom. Energy +9.3 meV/atom.

S22, with 21 atoms in the cell that was calculated:
P-1; a 3.067, b 7.575, c 8.556, α 83.5, β 89.3, γ 80.9
Mg 1d 0.500 0.000 0.000
Mg 2i 0.733 0.604 0.628
Ga 2i 0.184 0.658 0.986
B 2i 0.689 0.755 0.287
B 2i 0.159 0.919 0.715
O 2i 0.619 0.759 0.124
O 2i 0.726 0.568 0.880
O 2i 0.174 0.778 0.637
O 2i 0.712 0.599 0.383
O 2i 0.937 0.101 0.121
O 2i 0.255 0.086 0.656
Mg has 6 O at 1.99–2.22 Å; Ga has 6 O at 1.93–2.17 Å; B has 3 O at 1.32–1.42 Å.
Volume 9.29 Å³/atom. Energy +9.8 meV/atom.
By those neighbours, the Mg polyhedra share edges with one another and form chains; the Ga polyhedra share edges with one another and form chains; the B polyhedra share corners with one another and form isolated groups. All the bonds between cations and anions together form a three-dimensional network.

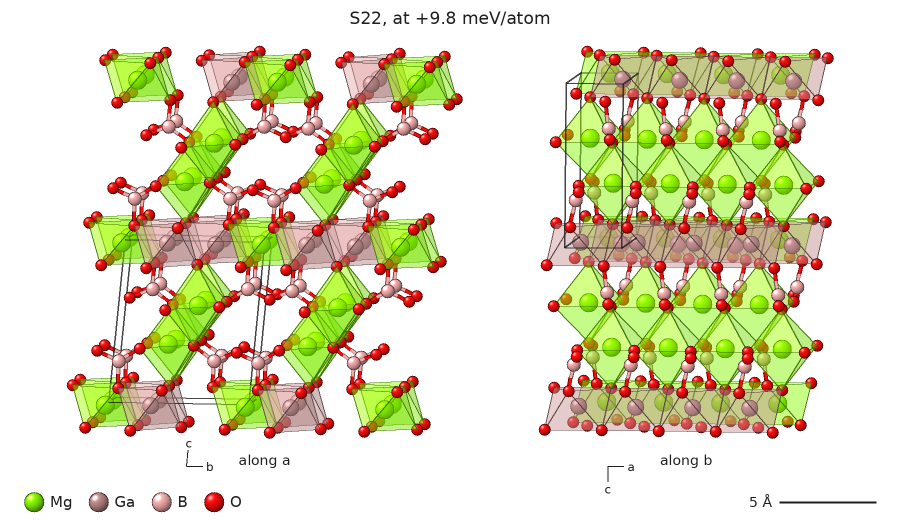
S22, at +9.8 meV/atom, seen along a (left) and along b (right), with its conventional cell outlined. Polyhedra are drawn round Mg and Ga.

S23, with 63 atoms in the cell that was calculated:
P1; a 4.664, b 10.827, c 12.358, α 65.8, β 79.1, γ 77.6
Mg 0.829 0.495 0.840
Mg 0.251 0.559 0.930
Mg 0.542 0.033 0.881
Mg 0.162 0.496 0.173
Mg 0.586 0.557 0.265
Mg 0.690 0.256 0.365
Mg 0.500 0.493 0.509
Mg 0.924 0.556 0.598
Mg 0.022 0.253 0.698
Ga 0.874 0.032 0.217
Ga 0.730 0.802 0.736
Ga 0.207 0.035 0.550
Ga 0.059 0.803 0.070
Ga 0.356 0.255 0.031
Ga 0.396 0.800 0.406
B 0.661 0.664 0.006
B 0.945 0.152 0.956
B 0.138 0.899 0.815
B 0.753 0.395 0.096
B 0.996 0.668 0.338
B 0.289 0.143 0.290
B 0.472 0.904 0.149
B 0.084 0.402 0.426
B 0.331 0.666 0.671
B 0.613 0.143 0.623
B 0.807 0.906 0.480
B 0.418 0.398 0.762
O 0.973 0.401 0.001
O 0.439 0.656 0.100
O 0.584 0.143 0.285
O 0.847 0.895 0.816
O 0.460 0.400 0.081
O 0.601 0.653 0.905
O 0.748 0.151 0.059
O 0.239 0.896 0.914
O 0.815 0.407 0.195
O 0.952 0.655 0.023
O 0.175 0.150 0.190
O 0.336 0.901 0.715
O 0.302 0.409 0.332
O 0.777 0.661 0.433
O 0.913 0.143 0.617
O 0.172 0.907 0.150
O 0.794 0.409 0.412
O 0.931 0.660 0.236
O 0.099 0.142 0.388
O 0.571 0.906 0.248
O 0.148 0.411 0.527
O 0.288 0.662 0.352
O 0.510 0.140 0.526
O 0.666 0.897 0.054
O 0.636 0.411 0.669
O 0.111 0.657 0.766
O 0.237 0.156 0.958
O 0.511 0.902 0.483
O 0.129 0.410 0.746
O 0.266 0.661 0.568
O 0.428 0.152 0.718
O 0.915 0.901 0.578
O 0.482 0.402 0.868
O 0.622 0.658 0.688
O 0.845 0.150 0.863
O 0.001 0.905 0.380
Mg has 6 O at 1.96–2.26 Å; Ga has 6 O at 1.87–2.12 Å; B has 3 O at 1.33–1.41 Å.
Volume 8.77 Å³/atom. Energy +9.9 meV/atom.

S24, with 42 atoms in the cell that was calculated:
P1; a 6.230, b 7.588, c 8.681, α 98.9, β 101.3, γ 97.4
Mg 0.933 0.009 0.006
Mg 0.351 0.156 0.634
Mg 0.512 0.862 0.374
Mg 0.438 0.012 0.005
Mg 0.735 0.324 0.981
Mg 0.017 0.859 0.377
Ga 0.141 0.695 0.033
Ga 0.228 0.315 0.969
Ga 0.850 0.159 0.638
Ga 0.644 0.695 0.036
B 0.206 0.516 0.289
B 0.268 0.197 0.294
B 0.601 0.817 0.715
B 0.664 0.501 0.719
B 0.700 0.523 0.292
B 0.771 0.204 0.301
B 0.092 0.818 0.714
B 0.149 0.498 0.713
O 0.597 0.484 0.128
O 0.425 0.201 0.876
O 0.594 0.950 0.623
O 0.238 0.687 0.363
O 0.245 0.150 0.130
O 0.620 0.864 0.878
O 0.589 0.639 0.646
O 0.267 0.374 0.359
O 0.435 0.811 0.125
O 0.762 0.542 0.880
O 0.636 0.327 0.640
O 0.287 0.069 0.388
O 0.108 0.476 0.122
O 0.936 0.194 0.868
O 0.075 0.948 0.622
O 0.738 0.694 0.368
O 0.752 0.148 0.140
O 0.116 0.861 0.878
O 0.087 0.641 0.644
O 0.768 0.382 0.362
O 0.938 0.811 0.129
O 0.248 0.532 0.876
O 0.112 0.325 0.635
O 0.787 0.081 0.403
Mg has 5 or 6 O at 1.95–2.36 Å (uncounted ones from 2.45); Ga has 5 or 6 O at 1.83–2.27 Å; B has 3 O at 1.33–1.43 Å.
Volume 9.34 Å³/atom. Energy +10.3 meV/atom.

S25, with 21 atoms in the cell that was calculated:
P-1; a 3.056, b 7.588, c 8.869, α 73.6, β 89.0, γ 81.0
Mg 2i 0.757 0.922 0.872
Mg 1h 0.500 0.500 0.500
Ga 2i 0.186 0.152 0.513
B 2i 0.831 0.699 0.210
B 2i 0.679 0.372 0.217
O 2i 0.922 0.660 0.373
O 2i 0.737 0.015 0.620
O 2i 0.317 0.751 0.863
O 2i 0.794 0.875 0.116
O 2i 0.605 0.317 0.382
O 2i 0.227 0.449 0.845
Mg has 6 O at 1.95–2.24 Å; Ga has 6 O at 1.92–2.15 Å; B has 3 O at 1.32–1.43 Å.
Volume 9.28 Å³/atom. Energy +10.4 meV/atom.

The lowest state's formation energy from the elements is -2.724 eV per atom. It lies at +33.3 meV/atom against the lowest mixture of the competing phases that were tried. At 0 K in this potential, Mg3Ga2B4O12 is unstable against decomposition into Mg2B2O5, MgB4O7 and MgGa2O4. In this potential, at 100, 200, 300, 450, 600, 750 and 900 K Mg3Ga2B4O12 is unstable, and would split into Ga2O3, Mg2B2O5 and MgB4O7.
